# Adsorption of small molecules: Ru5W3O20, polymorph F3

The nominal charges in Ru5W3O20 are Ru +5, W +5 and O -2.

## Set-up

The slabs are cut from F3-1, the ordering of polymorph F3 that stands for the most weight at 300 K, 99%. Its indices are those of the surface energies.

The adsorption energy is E = E_both − E_slab − E_molecule, which is negative where the molecule binds. It bears on how the crystal takes to air, and on its use as a sensor or a catalyst.

The face is (2 0 −1), on its best cut. It is the upper side of the (2 0 −1) slab, whose other side differs and isn't searched. It is in a slab of 84 atoms whose surface cell is 8.96 by 8.96 Å at 68.4°, with one molecule in it. The sites are searched in PET-MAD, an open machine-learned potential trained on r²SCAN, with the D3 dispersion correction added. D3 alone treats Ru as Ag and W as Au. In each try the molecule is turned at random, lowered at a random place until it touches, and relaxed together with 7 of the slab's atoms. Those over 4 Å under the top are held. So are the magnetic atoms and their nearest neighbours, out to 1.15 times each one's shortest distance, where PET-OMat had relaxed them, since PET-MAD has no spin. Any binding to them is therefore unsure, in either direction. Water is also started split, as OH and H. A molecule counts as split if its own bonds have changed. After each try the molecule is taken away and the face relaxed again. If that lies over 0.05 eV under the clean face, the molecule has also set off a change of the face, and E_slab is the changed face's energy. A try doesn't count if it gains over 6 eV, if it only swaps an H with the slab, or if the molecule or a piece of it ends over 4.5 Å from the slab.

## The search

PET-MAD returned −718.5379 eV for the clean slab, and the following for the molecules alone.

| Molecule | Energy (eV) | Bonds (Å) |
| --- | --- | --- |
| H₂O | −15.3019 | O–H 0.96, O–H 0.96 |
| CO₂ | −24.7570 | C–O 1.16, C–O 1.16 |
| CO | −16.0395 | O–C 1.13 |
| NH₃ | −20.7768 | N–H 1.01, N–H 1.01, N–H 1.01 |

### H₂O

The contacts are the shortest distance from each of the molecule's elements to the slab, and name the molecule's atom first. The height is its mean above the face's outermost atom.

| Started | Ended | Energy (eV) | E_slab (eV) | Adsorption energy (eV) | Its bonds (Å) | Closest contacts (Å) | Height (Å) | Face's largest move (Å) | Counts |
| --- | --- | --- | --- | --- | --- | --- | --- | --- | --- |
| whole | whole | −735.5231 | −718.5379 | −1.683 | O–H 0.97, O–H 0.99 | H–O 1.68, O–Ru 2.14 | −0.76 | 0.05 | yes |
| whole | whole | −735.5229 | −718.5379 | −1.683 | O–H 0.97, O–H 0.99 | H–O 1.67, O–Ru 2.14 | −0.77 | 0.05 | yes |
| whole | whole | −735.3928 | −718.5379 | −1.553 | O–H 0.97, O–H 0.97 | H–O 2.12, O–Ru 2.17 | −0.71 | 0.03 | yes |
| whole | whole | −735.0308 | −718.5379 | −1.191 | O–H 0.97, O–H 0.97 | O–Ru 2.20, H–O 2.20 | 1.29 | 0.01 | yes |
| whole | whole | −735.0306 | −718.5379 | −1.191 | O–H 0.97, O–H 0.97 | O–Ru 2.20, H–O 2.22 | 1.28 | 0.02 | yes |
| split | whole | −735.0278 | −718.5379 | −1.188 | O–H 0.97, O–H 0.97 | H–O 2.09, O–Ru 2.20 | 1.38 | 0.03 | yes |
| whole | whole | −735.0180 | −718.5379 | −1.178 | O–H 0.97, O–H 0.97 | O–Ru 2.21, H–O 2.37 | 1.38 | 0.02 | yes |
| whole | whole | −734.9845 | −718.5379 | −1.145 | O–H 0.97, O–H 0.97 | O–Ru 2.23, H–O 2.29 | 1.31 | 0.02 | yes |
| split | split | −734.8103 | −718.5379 | −0.970 | O–H 0.97 | H–O 0.99, O–Ru 1.93 | 0.55 | 0.13 | yes |
| whole | whole | −734.5675 | −718.5379 | −0.728 | O–H 0.96, O–H 0.97 | H–O 2.32, O–W 2.36 | 1.36 | 0.16 | yes |
| split | whole | −734.5674 | −718.5379 | −0.728 | O–H 0.96, O–H 0.97 | H–O 2.31, O–W 2.36 | 1.35 | 0.17 | yes |
| whole | whole | −734.5371 | −718.5379 | −0.697 | O–H 0.96, O–H 0.96 | O–W 2.37, H–O 2.54 | 1.66 | 0.11 | yes |
| whole | whole | −734.5019 | −718.5379 | −0.662 | O–H 0.97, O–H 0.97 | H–O 2.41, O–W 2.44 | 1.33 | 0.18 | yes |
| whole | whole | −734.5015 | −718.5379 | −0.662 | O–H 0.97, O–H 0.97 | H–O 2.42, O–W 2.45 | 1.36 | 0.17 | yes |
| split | split | −734.4044 | −718.5379 | −0.565 | O–H 0.96 | H–O 0.99, O–W 1.95 | 0.60 | 0.24 | yes |
| split | split | −734.3180 | −718.5379 | −0.478 | O–H 0.96 | H–O 0.97, O–Ru 1.96 | 0.83 | 0.23 | yes |
| whole | whole | −734.2795 | −718.5379 | −0.440 | O–H 0.96, O–H 0.96 | H–O 2.21, O–O 2.89 | 1.18 | 0.01 | yes |
| split | split | −734.2589 | −718.5379 | −0.419 | O–H 0.97 | H–O 0.98, O–Ru 1.96 | −0.61 | 0.15 | yes |
| split | split | −734.1721 | −718.5379 | −0.332 | O–H 0.97 | H–O 0.98, O–Ru 1.96 | −0.78 | 0.22 | yes |
| whole | whole | −734.0949 | −718.5379 | −0.255 | O–H 0.96, O–H 0.97 | H–O 2.01, O–O 2.97 | 2.63 | 0.01 | yes |
| whole | whole | −734.0462 | −718.5379 | −0.206 | O–H 0.96, O–H 0.97 | H–O 1.92, O–O 2.83 | 1.33 | 0.02 | yes |
| split | split | −733.9500 | −718.5379 | −0.110 | O–H 0.96 | H–O 0.97, O–W 1.99 | 1.10 | 0.28 | yes |
| split | split | −733.2696 | −718.5379 | 0.570 | none | H–O 0.97, O–O 1.32 | −0.33 | 0.20 | yes |
| split | split | −733.1471 | −718.5379 | 0.693 | O–H 0.97 | H–O 0.96, O–O 1.50 | 0.71 | 0.08 | yes |
| split | split | −732.8644 | −718.5379 | 0.975 | O–H 0.96 | H–O 0.97, O–W 1.96 | −0.45 | 0.54 | yes |
| split | split | −731.9498 | −718.5379 | 1.890 | O–H 0.97 | H–O 0.99, O–O 1.52 | 0.55 | 0.08 | yes |
| split | split | −730.9362 | −718.5379 | 2.904 | O–H 1.00 | H–O 0.98, O–O 1.46 | 0.22 | 0.15 | yes |
| split | split | −730.4448 | −718.5379 | 3.395 | O–H 1.00 | O–O 1.45, H–Ru 1.61 | 0.44 | 0.14 | yes |

### CO₂

| Started | Ended | Energy (eV) | E_slab (eV) | Adsorption energy (eV) | Its bonds (Å) | Closest contacts (Å) | Height (Å) | Face's largest move (Å) | Counts |
| --- | --- | --- | --- | --- | --- | --- | --- | --- | --- |
| whole | whole | −744.2693 | −718.5379 | −0.974 | C–O 1.15, C–O 1.17 | O–Ru 2.28, C–O 2.55 | 0.22 | 0.03 | yes |
| whole | whole | −744.1985 | −718.5379 | −0.904 | C–O 1.15, C–O 1.17 | O–Ru 2.27, C–O 2.73 | 0.29 | 0.05 | yes |
| whole | whole | −744.0344 | −718.5379 | −0.740 | C–O 1.15, C–O 1.17 | O–Ru 2.36, C–O 2.72 | 1.70 | 0.01 | yes |
| whole | whole | −744.0172 | −718.5379 | −0.722 | C–O 1.15, C–O 1.17 | O–Ru 2.37, C–O 2.84 | 1.82 | 0.02 | yes |
| whole | whole | −743.9898 | −718.5379 | −0.695 | C–O 1.15, C–O 1.17 | O–Ru 2.39, C–O 2.92 | 1.76 | 0.01 | yes |
| whole | whole | −743.7544 | −718.5379 | −0.460 | C–O 1.16, C–O 1.17 | O–O 2.87, C–O 2.97 | 1.95 | 0.05 | yes |
| whole | whole | −743.7414 | −718.5379 | −0.446 | C–O 1.15, C–O 1.17 | O–W 2.74, C–O 3.11 | 1.87 | 0.10 | yes |
| whole | whole | −743.7376 | −718.5379 | −0.443 | C–O 1.15, C–O 1.17 | O–W 2.75, C–O 2.80 | 2.53 | 0.06 | yes |
| whole | whole | −743.7347 | −718.5379 | −0.440 | C–O 1.16, C–O 1.17 | O–W 2.71, C–O 2.97 | 2.51 | 0.08 | yes |
| whole | whole | −743.7162 | −718.5379 | −0.421 | C–O 1.16, C–O 1.16 | C–O 2.76, O–O 3.00 | 1.52 | 0.01 | yes |
| whole | whole | −743.7098 | −718.5379 | −0.415 | C–O 1.16, C–O 1.16 | C–O 2.65, O–O 2.87 | 2.01 | 0.01 | yes |
| whole | whole | −743.6577 | −718.5379 | −0.363 | C–O 1.16, C–O 1.16 | O–O 2.99, C–O 3.00 | 2.22 | 0.02 | yes |
| whole | whole | −743.6533 | −718.5379 | −0.358 | C–O 1.16, C–O 1.16 | C–O 2.78, O–O 3.02 | 2.29 | 0.01 | yes |
| whole | whole | −743.6051 | −718.5379 | −0.310 | C–O 1.16, C–O 1.16 | C–O 2.84, O–O 3.05 | 2.78 | 0.01 | yes |

### CO

| Started | Ended | Energy (eV) | E_slab (eV) | Adsorption energy (eV) | Its bonds (Å) | Closest contacts (Å) | Height (Å) | Face's largest move (Å) | Counts |
| --- | --- | --- | --- | --- | --- | --- | --- | --- | --- |
| whole | whole | −735.8912 | −718.5379 | −1.314 | O–C 1.12 | C–Ru 2.11, O–O 2.98 | −0.36 | 0.03 | yes |
| whole | whole | −735.8912 | −718.5379 | −1.314 | O–C 1.12 | C–Ru 2.11, O–O 2.97 | −0.36 | 0.03 | yes |
| whole | whole | −735.5709 | −718.5379 | −0.994 | O–C 1.12 | C–Ru 2.11, O–O 3.20 | 1.71 | 0.02 | yes |
| whole | whole | −735.5706 | −718.5379 | −0.993 | O–C 1.12 | C–Ru 2.11, O–O 3.21 | 1.70 | 0.02 | yes |
| whole | whole | −734.9692 | −718.5379 | −0.392 | O–C 1.12 | C–W 2.53, O–O 3.44 | 1.91 | 0.14 | yes |
| whole | whole | −734.9637 | −718.5379 | −0.386 | O–C 1.12 | C–W 2.56, O–O 3.37 | 2.18 | 0.12 | yes |
| whole | whole | −734.9629 | −718.5379 | −0.386 | O–C 1.12 | C–W 2.55, O–O 3.30 | 2.13 | 0.12 | yes |
| whole | whole | −734.8787 | −718.5379 | −0.301 | O–C 1.13 | O–Ru 2.55, C–O 3.23 | 1.89 | 0.01 | yes |
| whole | whole | −734.8756 | −718.5379 | −0.298 | O–C 1.13 | O–Ru 2.55, C–O 3.17 | 1.91 | 0.01 | yes |
| whole | whole | −734.7889 | −718.5379 | −0.212 | O–C 1.13 | C–O 3.07, O–O 3.30 | 2.45 | 0.01 | yes |
| whole | whole | −734.7644 | −718.5379 | −0.187 | O–C 1.13 | C–O 3.13, O–O 3.21 | 2.76 | 0.01 | yes |
| whole | whole | −734.7508 | −718.5379 | −0.173 | O–C 1.13 | C–O 3.10, O–O 3.30 | 2.98 | 0.01 | yes |
| whole | whole | −734.7414 | −718.5379 | −0.164 | O–C 1.13 | C–O 3.02, O–O 3.26 | 2.25 | 0.01 | yes |
| whole | whole | −734.6395 | −718.5379 | −0.062 | O–C 1.13 | O–O 2.97, C–O 3.03 | 1.89 | 0.01 | yes |

### NH₃

| Started | Ended | Energy (eV) | E_slab (eV) | Adsorption energy (eV) | Its bonds (Å) | Closest contacts (Å) | Height (Å) | Face's largest move (Å) | Counts |
| --- | --- | --- | --- | --- | --- | --- | --- | --- | --- |
| whole | whole | −741.5753 | −718.5379 | −2.261 | N–H 1.01, N–H 1.02, N–H 1.02 | H–O 1.81, N–Ru 2.16 | −0.62 | 0.05 | yes |
| whole | whole | −741.5123 | −718.5379 | −2.198 | N–H 1.01, N–H 1.02, N–H 1.02 | N–Ru 2.17, H–O 2.24 | −0.60 | 0.04 | yes |
| whole | whole | −741.5121 | −718.5379 | −2.197 | N–H 1.01, N–H 1.02, N–H 1.02 | N–Ru 2.17, H–O 2.25 | −0.60 | 0.04 | yes |
| whole | whole | −741.0724 | −718.5379 | −1.758 | N–H 1.01, N–H 1.01, N–H 1.02 | N–Ru 2.19, H–O 2.36 | 1.41 | 0.02 | yes |
| whole | whole | −741.0723 | −718.5379 | −1.758 | N–H 1.01, N–H 1.01, N–H 1.02 | N–Ru 2.19, H–O 2.35 | 1.41 | 0.02 | yes |
| whole | whole | −741.0722 | −718.5379 | −1.758 | N–H 1.01, N–H 1.01, N–H 1.02 | N–Ru 2.19, H–O 2.36 | 1.40 | 0.02 | yes |
| whole | whole | −741.0720 | −718.5379 | −1.757 | N–H 1.01, N–H 1.01, N–H 1.02 | N–Ru 2.19, H–O 2.36 | 1.41 | 0.02 | yes |
| whole | whole | −741.0719 | −718.5379 | −1.757 | N–H 1.01, N–H 1.01, N–H 1.02 | N–Ru 2.19, H–O 2.36 | 1.40 | 0.02 | yes |
| whole | whole | −740.3780 | −718.5379 | −1.063 | N–H 1.01, N–H 1.01, N–H 1.02 | N–W 2.38, H–O 2.58 | 1.59 | 0.18 | yes |
| whole | whole | −740.3760 | −718.5379 | −1.061 | N–H 1.01, N–H 1.01, N–H 1.02 | N–W 2.38, H–O 2.59 | 1.58 | 0.19 | yes |
| whole | whole | −739.5299 | −718.5379 | −0.215 | N–H 1.01, N–H 1.01, N–H 1.01 | H–O 2.93, N–O 3.21 | 2.98 | 0.01 | yes |
| whole | whole | −739.5254 | −718.5379 | −0.211 | N–H 1.01, N–H 1.01, N–H 1.01 | H–O 2.33, N–O 3.30 | 2.91 | 0.01 | yes |
| whole | whole | −739.5034 | −718.5379 | −0.189 | N–H 1.01, N–H 1.01, N–H 1.01 | H–O 2.32, N–O 3.19 | 2.68 | 0.02 | yes |
| whole | whole | −739.5021 | −718.5379 | −0.187 | N–H 1.01, N–H 1.01, N–H 1.01 | H–O 2.42, N–O 3.37 | 2.25 | 0.02 | yes |

For the most strongly bound try, NH₃, E = −741.5753 − (−718.5379) − (−20.7768) = −2.261 eV. The whole search took 4 minutes on a machine with 60 CPU cores.

## Result

| Molecule | PET-MAD (eV) | Closest contacts (Å) |
| --- | --- | --- |
| NH₃ | −2.26 | H–O 1.81, N–Ru 2.16 |
| H₂O | −1.68 | H–O 1.68, O–Ru 2.14 |
| CO | −1.31 | C–Ru 2.11, O–O 2.98 |
| CO₂ | −0.97 | O–Ru 2.28, C–O 2.55 |
| H₂O, split | −0.97 | H–O 0.99, O–Ru 1.93 |

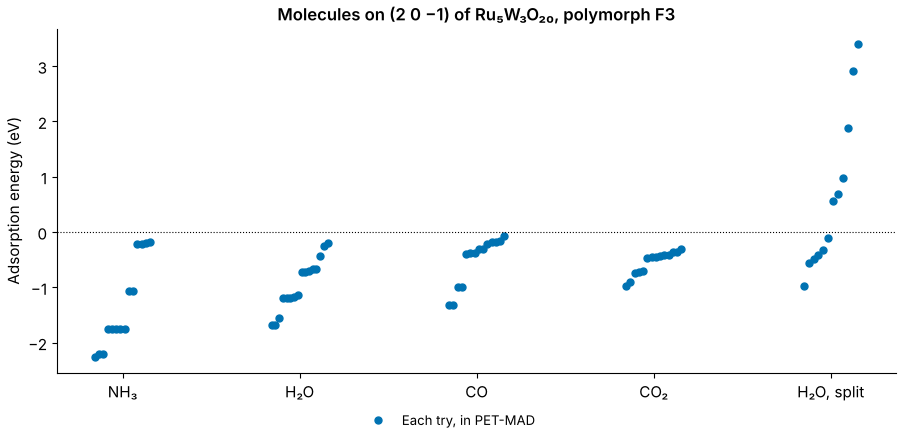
The adsorption energy at the end of each try that counts. Below zero the molecule is bound.

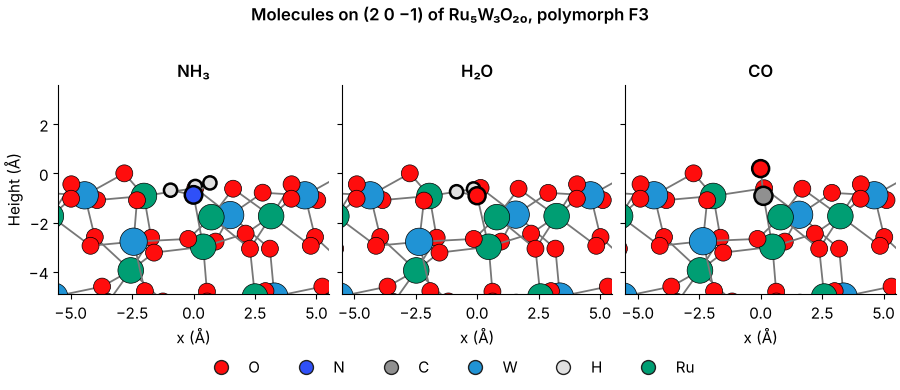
The geometries of the most strongly bound molecules in PET-MAD, seen along y, with a slice of the slab 7.2 Å deep. The molecule's atoms have heavy outlines and are drawn in front, and heights are from the face's outermost atom, which can lie outside the slice.

## Limits

These are static energies at 0 K for one molecule in each cell, with no zero-point energy or entropy. No barrier to splitting was calculated, and a search from random starts can miss the lowest site. Molecules with a spin, such as O₂, were left out, as PET-MAD has none. CO₂ was only started straight, and its lowest try stayed nearly so. Bent and bonded to the face, it might bind far more strongly. Spin–orbit coupling is left out, though it is strong in W. No try has a value in DFT, so these have no error bar.

## Warnings and later runs

These are from the report's output for this calculation, and apply here too.

PET-MAD usually overbinds CO₂. On other faces, DFT bound it more weakly in 95% of 257 checks, by a median of 0.15 eV, or 28%.
